# The electronic properties of each polymorph of TaVCu18As3PO24

The nominal charges in TaVCu18As3PO24 are Ta +5, V +5, Cu +1, As +5, P +5 and O -2. A search with a learned interatomic potential found its low states, of which a few were chosen to stand for the rest. The states were relaxed in DFT (VASP 6.6.1, r²SCAN+rVV10, PAW, a cutoff of 600 eV, no spin-orbit coupling and no U), keeping their symmetry. They were picked by the potential's energies, as the lowest states of the close polymorphs and of some unlike ones, with samples of the orderings, so some low states are left out. The relaxations used a coarser k-mesh than the final energies and bands. A structure is given by its space group, its conventional cell in Å and degrees, and one atom of each site, with its Wyckoff position and fractional coordinates. Wave vectors and meshes refer to the primitive cell that was calculated, which isn't always the one printed. An atom's neighbours are those within 1.2 times the distance of its nearest, with each distance scaled by the two atoms' covalent radii, and any within the sum of those radii.

The states, with their space group (at a looser tolerance than in the listed structures), their energy in meV per atom above the lowest in DFT and in the learned potential, their volume in Å³/atom, and their r²SCAN+rVV10 gap in eV:
S39 (an ordered state of polymorph S51), P1: 0.0, +1.8, 11.46, 0.58 (1.61 in the hybrid)
S51 (an ordered state), P1: 0.0, +2.1, 11.45, 0.58 (1.62 in the hybrid), not fully relaxed
S73 (an ordered state), P1: +0.9, +2.5, 11.42, 0.57 (1.62 in the hybrid)
F2-12 (an ordering of polymorph F2), C2: +1.6, +1.5, 11.46, 0.66 (1.71 in the hybrid)
S113 (an ordered state, of polymorph S51 in the potential but not counted in its DFT values), P1: +2.0, +3.2, 11.43, 0.60 (1.63 in the hybrid)
F2-3 (an ordering of polymorph F2), C2: +2.0, +0.7, 11.44, 0.60 (1.63 in the hybrid)
F2-17 (an ordering of polymorph F2), C2: +3.6, +2.2, 11.45, 0.62 (1.66 in the hybrid)
F2-1 (one ordering of polymorph F2), C2: +3.8, +0.3, 11.44, 0.66 (1.69 in the hybrid)
F1-1 (one ordering of polymorph F1), P1: +4.6, 0.0, 12.27, 0.89 (1.98 in the hybrid)
S9 (an ordered state), P1: +4.6, +0.4, 12.35, 1.04 (2.15 in the hybrid)
F1-7 (an ordering of polymorph F1), P1: +4.9, +0.7, 12.30, 0.94 (2.02 in the hybrid)
F1-SQS (a special quasirandom structure of polymorph F1), P1: +5.0, +0.9, 12.30, 0.95 (2.04 in the hybrid)
F1-11 (an ordering of polymorph F1), P1: +6.1, +1.5, 12.31, 0.93 (2.03 in the hybrid)
F1-17 (an ordering of polymorph F1), P1: +7.8, +2.0, 12.33, 1.01 (2.12 in the hybrid)
S23 (an ordered state), P1: +9.0, +1.3, 12.43, 1.10 (2.24 in the hybrid), not fully relaxed
S52 (an ordered state), P1: +13.5, +2.1, 12.65, 0.96 (2.11 in the hybrid)
F3-5 (an ordering of polymorph F3), P1: +14.4, +1.7, 12.57, 0.95 (2.08 in the hybrid)
F3-18 (an ordering of polymorph F3), P1: +15.3, +2.3, 12.50, 0.81 (1.94 in the hybrid)
F3-1 (one ordering of polymorph F3), P1: +15.8, +0.4, 12.44, 0.92 (2.02 in the hybrid)
F3-35 (an ordering of polymorph F3), P1: +16.3, +5.3, 12.56, 0.92 (2.05 in the hybrid)
S629 (an ordered state), C2: +16.3, +17.5, 11.45, 0.70 (1.75 in the hybrid)
S868 (an ordered state), P3: +42.7, +20.6, 11.94, 0.86 (2.02 in the hybrid)
The hybrid's share of exact exchange is 1/ε∞. For F1-1, S9, F1-SQS, S629, S868, F2-1, F2-12, F2-17, F2-3, F3-1, F3-18, F3-35, F3-5, F1-11, F1-7, F1-17, S51, S113, S52, S23 and S73 it was taken from another low structure's ε∞. Any other ordering takes its framework's.

The polymorphs in DFT, with the static energy of the lowest state calculated for each, in meV per atom above the lowest of all and then against the competing mixture:
S51: 0.0, +79.8
S73: +0.9, +80.7
F2: +1.6, +81.4
F1: +4.6, +84.4
S9: +4.6, +84.4
S23: +9.0, +88.8
S52: +13.5, +93.3
F3: +14.4, +94.2
S629: +16.3, +96.0
S868: +42.7, +122.5
Of the potential's leading polymorphs, S132 and S69 have no DFT result.
In static DFT TaVCu18As3PO24 lies 79.8 meV/atom above TaPO5, Cu3As2O8, Cu, Cu2O and VCuO3, which are DFT's lowest mixture of the solids that the potential put in a mixture at any temperature. With the potential's free energies shifted by DFT, the lowest polymorph with DFT and its free energy above the products in meV per atom are S51 at +74.1 at 100 K, S51 at +68.2 at 300 K, F2 at +61.6 at 450 K, F2 at +56.3 at 600 K and F2 at +47.0 at 900 K. On that basis, at 100 and 300 K TaVCu18As3PO24 is unstable, and would split into Cu, Cu2O, Cu3As2O8, TaPO5 and VCuO3; at 450 K it is unstable, and would split into Cu, Cu2O, Cu3As2O8, TaPO5 and VCu3O4; at 600 and 900 K it is unstable, and would split into Cu2O, Cu3As2O8, CuAs2O4, TaPO5 and VCu3O4.

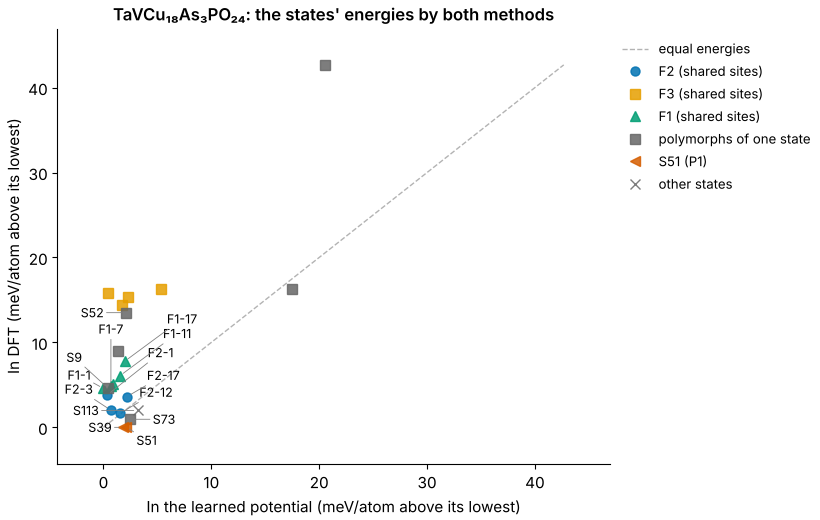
The static energies of the 22 states calculated in r²SCAN+rVV10 against the learned potential's, by polymorph. DFT puts S39 lowest, and the potential's lowest of these, F1-1, 4.6 meV/atom above it. After a common shift the two differ by 6.3 meV/atom, as a root mean square.

## Each polymorph's properties

Each polymorph has its own properties, averaged over its own orderings and no others. An ordering's share is the potential's, for all the orderings that it stands for, times the Boltzmann factor of what DFT changes in the energy of its cell. Where one ordering's DFT energy is rough, its polymorph keeps the potential's shares, and DFT moves no weight. An error of 1 meV per atom in a large cell is several kT, so DFT's shares can fall on one ordering by chance, and the average under the potential's own shares follows in brackets. The spread is that over the orderings. The polymorphs' properties are for static structures, with no thermal expansion and no shift of the gap by vibrations.

Polymorph S51, which is taken as one ordered structure:
volume: 11.45 Å³/atom
r²SCAN+rVV10 gap: 0.584 eV
r²SCAN+rVV10 direct gap: 0.584 eV
gap in the hybrid: 1.616 eV
mean inverse hole mass: 0.24 per electron mass
mean inverse electron mass: 0.76 per electron mass

Polymorph S73, which is taken as one ordered structure:
volume: 11.42 Å³/atom
r²SCAN+rVV10 gap: 0.574 eV
r²SCAN+rVV10 direct gap: 0.574 eV
gap in the hybrid: 1.624 eV
mean inverse hole mass: 0.39 per electron mass
mean inverse electron mass: 0.86 per electron mass

Polymorph F2 at 100 K: F2-12 99%, F2-3 1.0%. That is 1.0 effective orderings, and DFT moved 98% of the weight.
volume: 11.46 Å³/atom, spread 0.00 (11.44)
r²SCAN+rVV10 gap: 0.658 eV, spread 0.006 (0.654)
r²SCAN+rVV10 direct gap: 0.658 eV, spread 0.006 (0.654)
gap in the hybrid: 1.705 eV, spread 0.008 (1.684)
mean inverse hole mass: 0.30 per electron mass, spread 0.00 (0.37)
mean inverse electron mass: 0.73 per electron mass, spread 0.00 (0.72)

Polymorph F2 at 200 K: F2-12 95%, F2-3 4.5%. That is 1.1 effective orderings, and DFT moved 79% of the weight.
volume: 11.46 Å³/atom, spread 0.00 (11.44)
r²SCAN+rVV10 gap: 0.655 eV, spread 0.013 (0.646)
r²SCAN+rVV10 direct gap: 0.655 eV, spread 0.013 (0.646)
gap in the hybrid: 1.702 eV, spread 0.016 (1.680)
mean inverse hole mass: 0.30 per electron mass, spread 0.01 (0.35)
mean inverse electron mass: 0.73 per electron mass, spread 0.00 (0.72)

Polymorph F2 at 300 K: F2-12 91%, F2-3 7.1%, F2-17 1.2%. That is 1.2 effective orderings, and DFT moved 62% of the weight.
volume: 11.46 Å³/atom, spread 0.01 (11.45)
r²SCAN+rVV10 gap: 0.653 eV, spread 0.016 (0.644)
r²SCAN+rVV10 direct gap: 0.653 eV, spread 0.016 (0.644)
gap in the hybrid: 1.700 eV, spread 0.020 (1.681)
mean inverse hole mass: 0.30 per electron mass, spread 0.01 (0.34)
mean inverse electron mass: 0.73 per electron mass, spread 0.00 (0.73)

Polymorph F2 at 450 K: F2-12 86%, F2-3 9.2%, F2-17 4.0%, F2-1 1.1%. That is 1.3 effective orderings, and DFT moved 45% of the weight.
volume: 11.46 Å³/atom, spread 0.01 (11.45)
r²SCAN+rVV10 gap: 0.651 eV, spread 0.019 (0.644)
r²SCAN+rVV10 direct gap: 0.651 eV, spread 0.019 (0.644)
gap in the hybrid: 1.697 eV, spread 0.023 (1.682)
mean inverse hole mass: 0.31 per electron mass, spread 0.02 (0.34)
mean inverse electron mass: 0.73 per electron mass, spread 0.01 (0.73)

Polymorph F2 at 600 K: F2-12 81%, F2-3 10%, F2-17 7.1%, F2-1 2.0%. That is 1.5 effective orderings, and DFT moved 36% of the weight.
volume: 11.46 Å³/atom, spread 0.01 (11.45)
r²SCAN+rVV10 gap: 0.649 eV, spread 0.020 (0.643)
r²SCAN+rVV10 direct gap: 0.649 eV, spread 0.020 (0.643)
gap in the hybrid: 1.694 eV, spread 0.025 (1.683)
mean inverse hole mass: 0.31 per electron mass, spread 0.03 (0.34)
mean inverse electron mass: 0.73 per electron mass, spread 0.01 (0.73)

Polymorph F2 at 750 K: F2-12 77%, F2-3 11%, F2-17 10%, F2-1 2.9%. That is 1.6 effective orderings, and DFT moved 29% of the weight.
volume: 11.45 Å³/atom, spread 0.01 (11.45)
r²SCAN+rVV10 gap: 0.648 eV, spread 0.021 (0.643)
r²SCAN+rVV10 direct gap: 0.648 eV, spread 0.021 (0.643)
gap in the hybrid: 1.692 eV, spread 0.026 (1.683)
mean inverse hole mass: 0.32 per electron mass, spread 0.03 (0.33)
mean inverse electron mass: 0.74 per electron mass, spread 0.01 (0.73)

Polymorph F2 at 900 K: F2-12 73%, F2-17 12%, F2-3 11%, F2-1 3.7%. That is 1.8 effective orderings, and DFT moved 25% of the weight.
volume: 11.45 Å³/atom, spread 0.01 (11.45)
r²SCAN+rVV10 gap: 0.647 eV, spread 0.022 (0.643)
r²SCAN+rVV10 direct gap: 0.647 eV, spread 0.022 (0.643)
gap in the hybrid: 1.691 eV, spread 0.026 (1.683)
mean inverse hole mass: 0.32 per electron mass, spread 0.03 (0.33)
mean inverse electron mass: 0.74 per electron mass, spread 0.01 (0.74)

Polymorph F2 at 1050 K: F2-12 71%, F2-17 14%, F2-3 11%, F2-1 4.3%. That is 1.9 effective orderings, and DFT moved 22% of the weight.
volume: 11.45 Å³/atom, spread 0.01 (11.45)
r²SCAN+rVV10 gap: 0.646 eV, spread 0.022 (0.642)
r²SCAN+rVV10 direct gap: 0.646 eV, spread 0.022 (0.642)
gap in the hybrid: 1.690 eV, spread 0.027 (1.683)
mean inverse hole mass: 0.32 per electron mass, spread 0.03 (0.34)
mean inverse electron mass: 0.74 per electron mass, spread 0.01 (0.74)

Polymorph F2 at 1200 K: F2-12 69%, F2-17 16%, F2-3 11%, F2-1 4.9%. That is 2.0 effective orderings, and DFT moved 19% of the weight.
volume: 11.45 Å³/atom, spread 0.01 (11.45)
r²SCAN+rVV10 gap: 0.646 eV, spread 0.022 (0.642)
r²SCAN+rVV10 direct gap: 0.646 eV, spread 0.022 (0.642)
gap in the hybrid: 1.689 eV, spread 0.027 (1.683)
mean inverse hole mass: 0.32 per electron mass, spread 0.03 (0.34)
mean inverse electron mass: 0.74 per electron mass, spread 0.01 (0.74)

Polymorph F2 at 1500 K: F2-12 65%, F2-17 18%, F2-3 11%, F2-1 5.7%. That is 2.1 effective orderings, and DFT moved 15% of the weight.
volume: 11.45 Å³/atom, spread 0.01 (11.45)
r²SCAN+rVV10 gap: 0.645 eV, spread 0.022 (0.642)
r²SCAN+rVV10 direct gap: 0.645 eV, spread 0.022 (0.642)
gap in the hybrid: 1.688 eV, spread 0.027 (1.683)
mean inverse hole mass: 0.32 per electron mass, spread 0.04 (0.34)
mean inverse electron mass: 0.74 per electron mass, spread 0.01 (0.74)

Polymorph F2 at 1800 K: F2-12 63%, F2-17 20%, F2-3 11%, F2-1 6.3%. That is 2.2 effective orderings, and DFT moved 13% of the weight.
volume: 11.45 Å³/atom, spread 0.01 (11.45)
r²SCAN+rVV10 gap: 0.644 eV, spread 0.023 (0.642)
r²SCAN+rVV10 direct gap: 0.644 eV, spread 0.023 (0.642)
gap in the hybrid: 1.687 eV, spread 0.027 (1.683)
mean inverse hole mass: 0.33 per electron mass, spread 0.04 (0.34)
mean inverse electron mass: 0.74 per electron mass, spread 0.01 (0.74)

Polymorph F1 at 100 K: F1-1 54%, F1-7 46%. That is 2.0 effective orderings, and DFT moved 38% of the weight.
volume: 12.28 Å³/atom, spread 0.01 (12.27)
r²SCAN+rVV10 gap: 0.911 eV, spread 0.024 (0.893)
r²SCAN+rVV10 direct gap: 0.992 eV, spread 0.017 (0.979)
gap in the hybrid: 2.003 eV, spread 0.020 (1.988)
mean inverse hole mass: 0.19 per electron mass, spread 0.02 (0.20)
mean inverse electron mass: 0.78 per electron mass, spread 0.02 (0.80)

Polymorph F1 at 200 K: F1-1 51%, F1-7 48%, F1-11 1.9%. That is 2.1 effective orderings, and DFT moved 25% of the weight.
volume: 12.28 Å³/atom, spread 0.01 (12.28)
r²SCAN+rVV10 gap: 0.912 eV, spread 0.024 (0.901)
r²SCAN+rVV10 direct gap: 0.992 eV, spread 0.017 (0.985)
gap in the hybrid: 2.004 eV, spread 0.020 (1.996)
mean inverse hole mass: 0.18 per electron mass, spread 0.02 (0.19)
mean inverse electron mass: 0.78 per electron mass, spread 0.02 (0.79)

Polymorph F1 at 300 K: F1-7 47%, F1-1 47%, F1-11 5.6%. That is 2.2 effective orderings, and DFT moved 18% of the weight.
volume: 12.29 Å³/atom, spread 0.01 (12.28)
r²SCAN+rVV10 gap: 0.914 eV, spread 0.024 (0.909)
r²SCAN+rVV10 direct gap: 0.993 eV, spread 0.017 (0.989)
gap in the hybrid: 2.006 eV, spread 0.021 (2.003)
mean inverse hole mass: 0.19 per electron mass, spread 0.02 (0.19)
mean inverse electron mass: 0.78 per electron mass, spread 0.02 (0.79)

Polymorph F1 at 450 K: F1-7 45%, F1-1 42%, F1-11 11%, F1-17 1.4%. That is 2.5 effective orderings, and DFT moved 14% of the weight.
volume: 12.29 Å³/atom, spread 0.02 (12.29)
r²SCAN+rVV10 gap: 0.916 eV, spread 0.025 (0.918)
r²SCAN+rVV10 direct gap: 0.994 eV, spread 0.019 (0.995)
gap in the hybrid: 2.010 eV, spread 0.024 (2.013)
mean inverse hole mass: 0.19 per electron mass, spread 0.02 (0.19)
mean inverse electron mass: 0.78 per electron mass, spread 0.02 (0.79)

Polymorph F1 at 600 K: F1-7 43%, F1-1 39%, F1-11 15%, F1-17 3.3%. That is 2.8 effective orderings, and DFT moved 11% of the weight.
volume: 12.29 Å³/atom, spread 0.02 (12.29)
r²SCAN+rVV10 gap: 0.919 eV, spread 0.028 (0.924)
r²SCAN+rVV10 direct gap: 0.995 eV, spread 0.022 (0.999)
gap in the hybrid: 2.014 eV, spread 0.028 (2.020)
mean inverse hole mass: 0.19 per electron mass, spread 0.02 (0.18)
mean inverse electron mass: 0.78 per electron mass, spread 0.02 (0.79)

Polymorph F1 at 750 K: F1-7 41%, F1-1 36%, F1-11 18%, F1-17 5.5%. That is 3.0 effective orderings, and DFT moved 10% of the weight.
volume: 12.29 Å³/atom, spread 0.02 (12.29)
r²SCAN+rVV10 gap: 0.922 eV, spread 0.031 (0.928)
r²SCAN+rVV10 direct gap: 0.997 eV, spread 0.025 (1.002)
gap in the hybrid: 2.017 eV, spread 0.032 (2.025)
mean inverse hole mass: 0.18 per electron mass, spread 0.02 (0.18)
mean inverse electron mass: 0.78 per electron mass, spread 0.02 (0.79)

Polymorph F1 at 900 K: F1-7 39%, F1-1 34%, F1-11 19%, F1-17 7.6%. That is 3.2 effective orderings, and DFT moved 8.9% of the weight.
volume: 12.29 Å³/atom, spread 0.02 (12.30)
r²SCAN+rVV10 gap: 0.924 eV, spread 0.033 (0.931)
r²SCAN+rVV10 direct gap: 0.999 eV, spread 0.027 (1.004)
gap in the hybrid: 2.020 eV, spread 0.035 (2.028)
mean inverse hole mass: 0.18 per electron mass, spread 0.02 (0.18)
mean inverse electron mass: 0.78 per electron mass, spread 0.02 (0.79)

Polymorph F1 at 1050 K: F1-7 38%, F1-1 32%, F1-11 21%, F1-17 9.4%. That is 3.4 effective orderings, and DFT moved 8.5% of the weight.
volume: 12.30 Å³/atom, spread 0.02 (12.30)
r²SCAN+rVV10 gap: 0.926 eV, spread 0.035 (0.933)
r²SCAN+rVV10 direct gap: 1.000 eV, spread 0.029 (1.006)
gap in the hybrid: 2.022 eV, spread 0.037 (2.031)
mean inverse hole mass: 0.18 per electron mass, spread 0.03 (0.18)
mean inverse electron mass: 0.78 per electron mass, spread 0.02 (0.79)

Polymorph F1 at 1200 K: F1-7 36%, F1-1 31%, F1-11 21%, F1-17 11%. That is 3.5 effective orderings, and DFT moved 8.2% of the weight.
volume: 12.30 Å³/atom, spread 0.02 (12.30)
r²SCAN+rVV10 gap: 0.928 eV, spread 0.036 (0.935)
r²SCAN+rVV10 direct gap: 1.001 eV, spread 0.031 (1.007)
gap in the hybrid: 2.025 eV, spread 0.039 (2.033)
mean inverse hole mass: 0.18 per electron mass, spread 0.03 (0.18)
mean inverse electron mass: 0.78 per electron mass, spread 0.03 (0.79)

Polymorph F1 at 1500 K: F1-7 34%, F1-1 29%, F1-11 23%, F1-17 14%. That is 3.7 effective orderings, and DFT moved 7.4% of the weight.
volume: 12.30 Å³/atom, spread 0.02 (12.30)
r²SCAN+rVV10 gap: 0.931 eV, spread 0.038 (0.937)
r²SCAN+rVV10 direct gap: 1.004 eV, spread 0.033 (1.009)
gap in the hybrid: 2.028 eV, spread 0.042 (2.035)
mean inverse hole mass: 0.18 per electron mass, spread 0.03 (0.18)
mean inverse electron mass: 0.79 per electron mass, spread 0.03 (0.79)

Polymorph F1 at 1800 K: F1-7 33%, F1-1 28%, F1-11 23%, F1-17 16%. That is 3.8 effective orderings, and DFT moved 6.7% of the weight.
volume: 12.30 Å³/atom, spread 0.02 (12.30)
r²SCAN+rVV10 gap: 0.933 eV, spread 0.040 (0.939)
r²SCAN+rVV10 direct gap: 1.005 eV, spread 0.035 (1.010)
gap in the hybrid: 2.031 eV, spread 0.043 (2.037)
mean inverse hole mass: 0.18 per electron mass, spread 0.03 (0.18)
mean inverse electron mass: 0.79 per electron mass, spread 0.03 (0.79)

Polymorph S9, which is taken as one ordered structure:
volume: 12.35 Å³/atom
r²SCAN+rVV10 gap: 1.043 eV
r²SCAN+rVV10 direct gap: 1.043 eV
gap in the hybrid: 2.153 eV
mean inverse hole mass: 0.16 per electron mass
mean inverse electron mass: 0.85 per electron mass

Polymorph S23, which is taken as one ordered structure:
volume: 12.43 Å³/atom
r²SCAN+rVV10 gap: 1.102 eV
r²SCAN+rVV10 direct gap: 1.140 eV
gap in the hybrid: 2.236 eV
mean inverse hole mass: 0.11 per electron mass
mean inverse electron mass: 0.80 per electron mass

Polymorph S52, which is taken as one ordered structure:
volume: 12.65 Å³/atom
r²SCAN+rVV10 gap: 0.964 eV
r²SCAN+rVV10 direct gap: 0.999 eV
gap in the hybrid: 2.107 eV
mean inverse hole mass: 0.32 per electron mass
mean inverse electron mass: 0.84 per electron mass

Polymorph F3 at 100 K: F3-5 99%. That is 1.0 effective orderings, and DFT moved 99% of the weight.
volume: 12.57 Å³/atom, spread 0.01 (12.44)
r²SCAN+rVV10 gap: 0.949 eV, spread 0.013 (0.918)
r²SCAN+rVV10 direct gap: 1.053 eV, spread 0.002 (1.123)
gap in the hybrid: 2.081 eV, spread 0.013 (2.019)
mean inverse hole mass: 0.18 per electron mass, spread 0.02 (0.27)
mean inverse electron mass: 1.02 per electron mass, spread 0.00 (0.89)

Polymorph F3 at 200 K: F3-5 83%, F3-18 10%, F3-35 7.1%. That is 1.4 effective orderings, and DFT moved 77% of the weight.
volume: 12.56 Å³/atom, spread 0.02 (12.47)
r²SCAN+rVV10 gap: 0.935 eV, spread 0.040 (0.917)
r²SCAN+rVV10 direct gap: 1.050 eV, spread 0.007 (1.106)
gap in the hybrid: 2.067 eV, spread 0.041 (2.025)
mean inverse hole mass: 0.20 per electron mass, spread 0.05 (0.26)
mean inverse electron mass: 1.02 per electron mass, spread 0.01 (0.92)

Polymorph F3 at 300 K: F3-5 66%, F3-18 19%, F3-35 15%. That is 2.0 effective orderings, and DFT moved 47% of the weight.
volume: 12.56 Å³/atom, spread 0.03 (12.50)
r²SCAN+rVV10 gap: 0.920 eV, spread 0.052 (0.908)
r²SCAN+rVV10 direct gap: 1.048 eV, spread 0.010 (1.081)
gap in the hybrid: 2.052 eV, spread 0.053 (2.025)
mean inverse hole mass: 0.22 per electron mass, spread 0.06 (0.26)
mean inverse electron mass: 1.02 per electron mass, spread 0.01 (0.96)

Polymorph F3 at 450 K: F3-5 49%, F3-18 26%, F3-35 24%, F3-1 1.0%. That is 2.7 effective orderings, and DFT moved 31% of the weight.
volume: 12.55 Å³/atom, spread 0.03 (12.52)
r²SCAN+rVV10 gap: 0.908 eV, spread 0.057 (0.896)
r²SCAN+rVV10 direct gap: 1.046 eV, spread 0.012 (1.063)
gap in the hybrid: 2.039 eV, spread 0.058 (2.019)
mean inverse hole mass: 0.23 per electron mass, spread 0.07 (0.26)
mean inverse electron mass: 1.02 per electron mass, spread 0.01 (0.99)

Polymorph F3 at 600 K: F3-5 40%, F3-35 30%, F3-18 29%, F3-1 1.3%. That is 3.0 effective orderings, and DFT moved 26% of the weight.
volume: 12.55 Å³/atom, spread 0.03 (12.52)
r²SCAN+rVV10 gap: 0.903 eV, spread 0.057 (0.889)
r²SCAN+rVV10 direct gap: 1.045 eV, spread 0.013 (1.055)
gap in the hybrid: 2.033 eV, spread 0.058 (2.015)
mean inverse hole mass: 0.24 per electron mass, spread 0.07 (0.26)
mean inverse electron mass: 1.01 per electron mass, spread 0.01 (1.00)

Polymorph F3 at 750 K: F3-35 35%, F3-5 34%, F3-18 30%, F3-1 1.5%. That is 3.1 effective orderings, and DFT moved 24% of the weight.
volume: 12.55 Å³/atom, spread 0.03 (12.53)
r²SCAN+rVV10 gap: 0.900 eV, spread 0.057 (0.887)
r²SCAN+rVV10 direct gap: 1.045 eV, spread 0.013 (1.051)
gap in the hybrid: 2.030 eV, spread 0.058 (2.014)
mean inverse hole mass: 0.24 per electron mass, spread 0.07 (0.26)
mean inverse electron mass: 1.01 per electron mass, spread 0.02 (1.00)

Polymorph F3 at 900 K: F3-35 38%, F3-5 31%, F3-18 30%, F3-1 1.6%. That is 3.1 effective orderings, and DFT moved 23% of the weight.
volume: 12.54 Å³/atom, spread 0.03 (12.53)
r²SCAN+rVV10 gap: 0.899 eV, spread 0.056 (0.886)
r²SCAN+rVV10 direct gap: 1.044 eV, spread 0.013 (1.049)
gap in the hybrid: 2.029 eV, spread 0.058 (2.013)
mean inverse hole mass: 0.25 per electron mass, spread 0.07 (0.26)
mean inverse electron mass: 1.01 per electron mass, spread 0.02 (1.00)

Polymorph F3 at 1050 K: F3-35 40%, F3-18 30%, F3-5 28%, F3-1 1.6%. That is 3.0 effective orderings, and DFT moved 22% of the weight.
volume: 12.54 Å³/atom, spread 0.03 (12.53)
r²SCAN+rVV10 gap: 0.898 eV, spread 0.056 (0.885)
r²SCAN+rVV10 direct gap: 1.044 eV, spread 0.013 (1.048)
gap in the hybrid: 2.028 eV, spread 0.057 (2.014)
mean inverse hole mass: 0.25 per electron mass, spread 0.07 (0.26)
mean inverse electron mass: 1.01 per electron mass, spread 0.02 (1.01)

Polymorph F3 at 1200 K: F3-35 42%, F3-18 30%, F3-5 26%, F3-1 1.7%. That is 3.0 effective orderings, and DFT moved 21% of the weight.
volume: 12.54 Å³/atom, spread 0.03 (12.53)
r²SCAN+rVV10 gap: 0.897 eV, spread 0.056 (0.886)
r²SCAN+rVV10 direct gap: 1.044 eV, spread 0.013 (1.047)
gap in the hybrid: 2.028 eV, spread 0.057 (2.014)
mean inverse hole mass: 0.25 per electron mass, spread 0.07 (0.26)
mean inverse electron mass: 1.01 per electron mass, spread 0.02 (1.01)

Polymorph F3 at 1500 K: F3-35 46%, F3-18 29%, F3-5 23%, F3-1 1.7%. That is 2.9 effective orderings, and DFT moved 18% of the weight.
volume: 12.54 Å³/atom, spread 0.03 (12.53)
r²SCAN+rVV10 gap: 0.897 eV, spread 0.055 (0.887)
r²SCAN+rVV10 direct gap: 1.044 eV, spread 0.013 (1.046)
gap in the hybrid: 2.027 eV, spread 0.056 (2.016)
mean inverse hole mass: 0.25 per electron mass, spread 0.07 (0.26)
mean inverse electron mass: 1.01 per electron mass, spread 0.02 (1.01)

Polymorph F3 at 1800 K: F3-35 48%, F3-18 29%, F3-5 22%, F3-1 1.7%. That is 2.8 effective orderings, and DFT moved 15% of the weight.
volume: 12.54 Å³/atom, spread 0.03 (12.54)
r²SCAN+rVV10 gap: 0.897 eV, spread 0.054 (0.888)
r²SCAN+rVV10 direct gap: 1.044 eV, spread 0.013 (1.045)
gap in the hybrid: 2.027 eV, spread 0.055 (2.017)
mean inverse hole mass: 0.25 per electron mass, spread 0.07 (0.26)
mean inverse electron mass: 1.01 per electron mass, spread 0.02 (1.01)

Polymorph S629, which is taken as one ordered structure:
volume: 11.45 Å³/atom
r²SCAN+rVV10 gap: 0.702 eV
r²SCAN+rVV10 direct gap: 0.742 eV
gap in the hybrid: 1.748 eV
mean inverse hole mass: 0.32 per electron mass
mean inverse electron mass: 0.87 per electron mass

Polymorph S868, which is taken as one ordered structure:
volume: 11.94 Å³/atom
r²SCAN+rVV10 gap: 0.858 eV
r²SCAN+rVV10 direct gap: 0.898 eV
gap in the hybrid: 2.017 eV
mean inverse hole mass: 0.19 per electron mass
mean inverse electron mass: 1.18 per electron mass

The average r²SCAN+rVV10 gap of polymorph F2 at 300 K, as each ordering's share times its value:
F2-12: 0.9141 × 0.658 = 0.6018
F2-3: 0.0712 × 0.596 = 0.0424
F2-17: 0.0119 × 0.620 = 0.0074
F2-1: 0.0028 × 0.660 = 0.0019
The sum is 0.6534 over shares of 1.0000, which gives 0.653 eV.

The average r²SCAN+rVV10 gap of polymorph F2 at 900 K, as each ordering's share times its value:
F2-12: 0.7331 × 0.658 = 0.4826
F2-17: 0.1222 × 0.620 = 0.0757
F2-3: 0.1078 × 0.596 = 0.0642
F2-1: 0.0369 × 0.660 = 0.0244
The sum is 0.6470 over shares of 1.0000, which gives 0.647 eV.

The average r²SCAN+rVV10 gap of polymorph F3 at 300 K, as each ordering's share times its value:
F3-5: 0.6576 × 0.950 = 0.6247
F3-18: 0.1861 × 0.814 = 0.1515
F3-35: 0.1506 × 0.923 = 0.1390
F3-1: 0.0057 × 0.918 = 0.0052
The sum is 0.9204 over shares of 1.0000, which gives 0.920 eV.

The average r²SCAN+rVV10 gap of polymorph F3 at 900 K, as each ordering's share times its value:
F3-35: 0.3784 × 0.923 = 0.3493
F3-5: 0.3065 × 0.950 = 0.2911
F3-18: 0.2993 × 0.814 = 0.2436
F3-1: 0.0158 × 0.918 = 0.0145
The sum is 0.8986 over shares of 1.0000, which gives 0.899 eV.

The average r²SCAN+rVV10 gap of polymorph F1 at 300 K, as each ordering's share times its value:
F1-7: 0.4721 × 0.936 = 0.4421
F1-1: 0.4692 × 0.889 = 0.4172
F1-11: 0.0564 × 0.927 = 0.0523
F1-17: 0.0023 × 1.013 = 0.0023
The sum is 0.9139 over shares of 1.0000, which gives 0.914 eV.

The average r²SCAN+rVV10 gap of polymorph F1 at 900 K, as each ordering's share times its value:
F1-7: 0.3906 × 0.936 = 0.3658
F1-1: 0.3403 × 0.889 = 0.3026
F1-11: 0.1935 × 0.927 = 0.1794
F1-17: 0.0756 × 1.013 = 0.0766
The sum is 0.9244 over shares of 1.0000, which gives 0.924 eV.

The mean density of states of polymorph F2 at 300 K, per eV and atom, every 0.2 eV from -8 eV, with each ordering's valence top or Fermi level at 0:
0.46 0.30 0.10 0.34 0.43 0.57 0.63 0.58 0.65 0.66 0.70 0.72 0.81 0.97 0.92 0.83 0.78 0.87 0.64 0.35 0.17 0.01 0.00 0.00 0.02 0.15 0.60 0.60 0.75 1.35 1.55 1.83 3.08 3.04 1.76 0.74 0.79 0.72 0.81 0.71 0.25 0.01 0.00 0.01 0.06 0.14 0.26 0.23 0.17 0.14 0.22 0.22 0.24 0.28 0.44 0.40 0.37 0.30 0.22 0.22 0.27 0.30 0.19 0.21 0.24 0.23 0.25 0.29 0.26 0.23 0.23 0.28 0.29 0.30 0.31 0.26 0.35 0.39 0.39 0.41 0.39 0.34

The mean density of states of polymorph F2 at 900 K, per eV and atom, every 0.2 eV from -8 eV, with each ordering's valence top or Fermi level at 0:
0.46 0.31 0.13 0.33 0.43 0.56 0.62 0.58 0.66 0.67 0.70 0.71 0.82 0.96 0.91 0.84 0.78 0.85 0.65 0.34 0.17 0.01 0.00 0.00 0.02 0.15 0.60 0.58 0.76 1.35 1.55 1.87 3.01 3.02 1.78 0.75 0.80 0.72 0.81 0.71 0.25 0.01 0.00 0.01 0.07 0.15 0.25 0.22 0.17 0.14 0.21 0.23 0.24 0.29 0.44 0.41 0.36 0.30 0.22 0.23 0.27 0.29 0.19 0.19 0.24 0.24 0.25 0.29 0.26 0.24 0.23 0.28 0.28 0.30 0.31 0.27 0.34 0.39 0.38 0.40 0.39 0.34

The mean density of states of polymorph F3 at 300 K, per eV and atom, every 0.2 eV from -8 eV, with each ordering's valence top or Fermi level at 0:
0.54 0.39 0.34 0.19 0.27 0.33 0.37 0.45 0.53 0.62 0.81 0.79 0.81 0.75 0.76 0.71 0.66 0.65 0.65 0.67 0.61 0.60 0.42 0.08 0.12 0.47 0.48 0.29 0.75 1.03 1.95 2.02 1.75 2.23 2.31 1.98 1.01 0.65 0.73 0.72 0.26 0.01 0.00 0.00 0.00 0.03 0.16 0.23 0.21 0.16 0.22 0.24 0.28 0.29 0.29 0.31 0.29 0.27 0.29 0.31 0.30 0.28 0.22 0.28 0.32 0.29 0.29 0.28 0.31 0.30 0.29 0.33 0.33 0.32 0.37 0.34 0.35 0.32 0.36 0.35 0.30 0.33

The mean density of states of polymorph F3 at 900 K, per eV and atom, every 0.2 eV from -8 eV, with each ordering's valence top or Fermi level at 0:
0.53 0.38 0.31 0.20 0.27 0.34 0.38 0.45 0.53 0.64 0.82 0.80 0.81 0.75 0.76 0.70 0.67 0.65 0.64 0.64 0.62 0.59 0.37 0.08 0.14 0.49 0.48 0.28 0.80 1.07 2.01 1.99 1.78 2.26 2.27 1.91 0.96 0.65 0.74 0.70 0.23 0.01 0.00 0.00 0.01 0.03 0.17 0.23 0.22 0.16 0.22 0.25 0.28 0.28 0.29 0.32 0.31 0.28 0.28 0.31 0.30 0.28 0.22 0.28 0.31 0.29 0.29 0.29 0.31 0.30 0.29 0.33 0.33 0.32 0.38 0.33 0.35 0.33 0.34 0.35 0.31 0.31

The mean density of states of polymorph F1 at 300 K, per eV and atom, every 0.2 eV from -8 eV, with each ordering's valence top or Fermi level at 0:
0.54 0.51 0.39 0.12 0.20 0.44 0.49 0.57 0.59 0.61 0.72 0.76 0.78 0.69 0.66 0.71 0.70 0.74 0.65 0.66 0.61 0.45 0.52 0.31 0.19 0.24 0.56 0.77 0.79 1.21 1.70 1.90 2.16 2.31 2.01 1.38 0.93 0.76 0.76 0.64 0.25 0.01 0.00 0.00 0.00 0.05 0.14 0.24 0.25 0.22 0.20 0.24 0.22 0.25 0.33 0.33 0.34 0.33 0.28 0.24 0.14 0.18 0.22 0.24 0.26 0.26 0.28 0.30 0.29 0.31 0.31 0.32 0.35 0.34 0.31 0.31 0.35 0.34 0.35 0.35 0.30 0.32 0.32

The mean density of states of polymorph F1 at 900 K, per eV and atom, every 0.2 eV from -8 eV, with each ordering's valence top or Fermi level at 0:
0.53 0.49 0.37 0.15 0.22 0.43 0.48 0.55 0.59 0.61 0.72 0.76 0.77 0.69 0.66 0.72 0.70 0.73 0.65 0.65 0.61 0.45 0.52 0.30 0.20 0.24 0.54 0.78 0.80 1.19 1.71 1.93 2.17 2.32 2.01 1.35 0.92 0.76 0.77 0.64 0.25 0.01 0.00 0.00 0.00 0.05 0.14 0.23 0.26 0.22 0.21 0.25 0.22 0.25 0.32 0.33 0.34 0.34 0.29 0.24 0.16 0.18 0.22 0.24 0.25 0.26 0.28 0.30 0.29 0.31 0.31 0.31 0.35 0.34 0.32 0.31 0.35 0.35 0.35 0.34 0.31 0.31 0.32

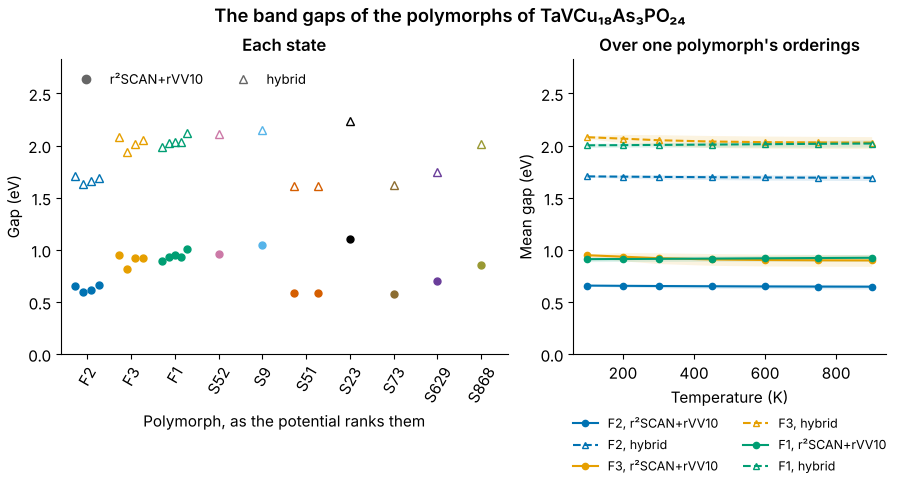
Left, the gaps of each polymorph's states that have DFT, with the hybrid's as triangles; in r²SCAN+rVV10 F2 has 0.60 to 0.66 eV. Right, each polymorph with shared sites averaged over its own static orderings alone, with their spread shaded. In r²SCAN+rVV10 F2 has 0.65 eV at 300 K and 0.65 at 900 K; F3 has 0.92 eV at 300 K and 0.90 at 900 K; F1 has 0.91 eV at 300 K and 0.92 at 900 K.

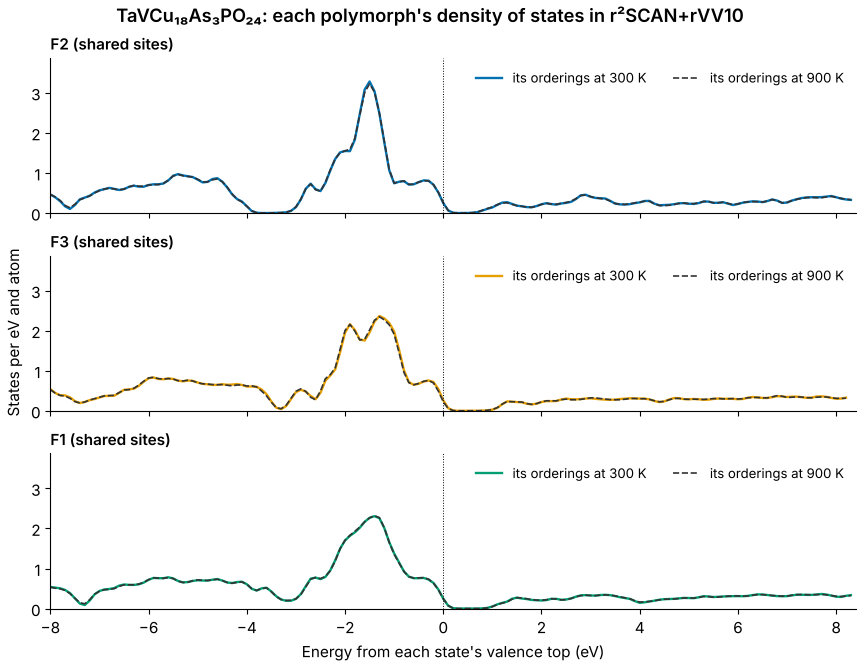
The density of states of F2, F3 and F1, the lowest 3 polymorphs in the potential at 300 K that have DFT. F2, F3 and F1 are each averaged over its own static orderings, as weighted at 300 and 900 K. Each state's valence top is put at 0, and each is smeared by 0.1 eV.
